# Local structure and the atoms' vibrations: YMnCNO3, polymorph S17

The nominal charges in YMnCNO3 are Y +3, Mn +2, C +4, N -3 and O -2.

The phonons here are calculated in the learned interatomic potential that was used for the structure search.

Total scattering and X-ray absorption fine structure see distances between atoms, blurred by vibration. Neighbours tend to move together, so the blur is less than their separate motions would give. For two atoms joined by the unit vector d, the mean square relative displacement is σ² = d·U₁·d + d·U₂·d − 2⟨(d·u₁)(d·u₂)⟩, where U is an atom's own mean square displacement and the last term is summed over all the phonons with their phases.

## Polymorph S17

The phonons are the learned potential's, from a supercell of 2688 atoms and a mesh of 16×8×4 wave vectors. Distances are those of its static structure, with no thermal expansion.

### Near contacts

Each row is a set of contacts that symmetry makes equal, in the first shell of its two elements. Two elements are listed if their shortest distance is within 1.25 times the larger of their nearest-neighbour distances. A shell ends at the widest gap in their distances that begins within 1.35 times the shortest. σ² is in Å². The last column is the share of the two atoms' separate motion at 300 K that their moving together removes.

| Pair | Length (Å) | In the primitive cell | σ² at 20 K | σ² at 100 K | σ² at 200 K | σ² at 300 K | σ² at 450 K | σ² at 600 K | Correlation |
| --- | --- | --- | --- | --- | --- | --- | --- | --- | --- |
| C–N | 1.212 | 1 | 0.0014 | 0.0014 | 0.0014 | 0.0014 | 0.0014 | 0.0014 | 89% |
| C–N | 1.221 | 1 | 0.0014 | 0.0014 | 0.0014 | 0.0014 | 0.0015 | 0.0015 | 86% |
| C–N | 1.227 | 1 | 0.0014 | 0.0014 | 0.0014 | 0.0014 | 0.0015 | 0.0015 | 86% |
| C–N | 1.237 | 1 | 0.0015 | 0.0015 | 0.0015 | 0.0015 | 0.0015 | 0.0016 | 88% |
| C–O | 1.260 | 1 | 0.0017 | 0.0017 | 0.0017 | 0.0017 | 0.0018 | 0.0019 | 88% |
| C–O | 1.271 | 1 | 0.0017 | 0.0017 | 0.0018 | 0.0018 | 0.0019 | 0.0020 | 91% |
| C–O | 1.274 | 1 | 0.0018 | 0.0018 | 0.0018 | 0.0018 | 0.0019 | 0.0020 | 90% |
| C–O | 1.281 | 1 | 0.0018 | 0.0018 | 0.0018 | 0.0018 | 0.0019 | 0.0020 | 90% |
| C–O | 1.315 | 1 | 0.0019 | 0.0020 | 0.0020 | 0.0020 | 0.0021 | 0.0023 | 87% |
| C–O | 1.318 | 1 | 0.0020 | 0.0020 | 0.0020 | 0.0020 | 0.0021 | 0.0023 | 84% |
| Mn–N | 2.059 | 1 | 0.0030 | 0.0031 | 0.0034 | 0.0040 | 0.0051 | 0.0064 | 69% |
| Mn–N | 2.117 | 1 | 0.0035 | 0.0036 | 0.0042 | 0.0051 | 0.0068 | 0.0086 | 60% |
| Mn–N | 2.138 | 1 | 0.0038 | 0.0040 | 0.0049 | 0.0062 | 0.0085 | 0.0109 | 78% |
| Mn–N | 2.164 | 1 | 0.0038 | 0.0041 | 0.0050 | 0.0064 | 0.0087 | 0.0112 | 71% |
| Mn–N | 2.177 | 1 | 0.0042 | 0.0046 | 0.0058 | 0.0075 | 0.0104 | 0.0134 | 63% |
| Y–N | 2.439 | 1 | 0.0038 | 0.0039 | 0.0048 | 0.0061 | 0.0083 | 0.0107 | 49% |
| Y–N | 2.448 | 1 | 0.0037 | 0.0039 | 0.0049 | 0.0063 | 0.0087 | 0.0112 | 48% |
| Y–N | 2.494 | 1 | 0.0043 | 0.0046 | 0.0062 | 0.0082 | 0.0114 | 0.0149 | 47% |
| Y–N | 2.580 | 1 | 0.0050 | 0.0058 | 0.0083 | 0.0113 | 0.0161 | 0.0211 | 35% |
| Y–N | 2.662 | 1 | 0.0056 | 0.0066 | 0.0097 | 0.0133 | 0.0191 | 0.0251 | 24% |
| Y–N | 2.671 | 1 | 0.0064 | 0.0082 | 0.0127 | 0.0179 | 0.0260 | 0.0343 | 20% |
| Mn–O | 1.982 | 1 | 0.0026 | 0.0027 | 0.0030 | 0.0035 | 0.0045 | 0.0057 | 74% |
| Mn–O | 1.996 | 1 | 0.0027 | 0.0028 | 0.0031 | 0.0036 | 0.0046 | 0.0058 | 68% |
| Mn–O | 2.026 | 1 | 0.0029 | 0.0030 | 0.0034 | 0.0040 | 0.0052 | 0.0066 | 68% |
| Mn–O | 2.035 | 1 | 0.0031 | 0.0032 | 0.0037 | 0.0045 | 0.0059 | 0.0075 | 71% |
| Mn–O | 2.037 | 1 | 0.0031 | 0.0033 | 0.0039 | 0.0048 | 0.0064 | 0.0081 | 73% |
| Mn–O | 2.067 | 1 | 0.0032 | 0.0034 | 0.0041 | 0.0051 | 0.0069 | 0.0088 | 70% |
| Mn–O | 2.098 | 1 | 0.0037 | 0.0038 | 0.0046 | 0.0058 | 0.0079 | 0.0101 | 74% |
| Mn–O | 2.165 | 1 | 0.0046 | 0.0051 | 0.0069 | 0.0091 | 0.0128 | 0.0167 | 60% |
| Mn–O | 2.174 | 1 | 0.0041 | 0.0045 | 0.0059 | 0.0078 | 0.0110 | 0.0142 | 67% |
| Mn–O | 2.188 | 1 | 0.0041 | 0.0045 | 0.0059 | 0.0078 | 0.0109 | 0.0141 | 58% |
| Mn–O | 2.191 | 1 | 0.0038 | 0.0043 | 0.0057 | 0.0075 | 0.0104 | 0.0135 | 50% |
| Mn–O | 2.339 | 1 | 0.0071 | 0.0095 | 0.0150 | 0.0213 | 0.0311 | 0.0410 | 1% |
| Mn–O | 2.375 | 1 | 0.0079 | 0.0114 | 0.0188 | 0.0269 | 0.0395 | 0.0523 | −6% |
| Y–O | 2.180 | 1 | 0.0028 | 0.0028 | 0.0032 | 0.0038 | 0.0049 | 0.0062 | 65% |
| Y–O | 2.199 | 1 | 0.0029 | 0.0030 | 0.0033 | 0.0040 | 0.0053 | 0.0067 | 64% |
| Y–O | 2.207 | 1 | 0.0029 | 0.0030 | 0.0034 | 0.0042 | 0.0055 | 0.0070 | 62% |
| Y–O | 2.214 | 1 | 0.0030 | 0.0030 | 0.0035 | 0.0042 | 0.0056 | 0.0070 | 62% |
| Y–O | 2.217 | 1 | 0.0028 | 0.0030 | 0.0035 | 0.0043 | 0.0058 | 0.0073 | 66% |
| Y–O | 2.218 | 1 | 0.0031 | 0.0032 | 0.0038 | 0.0047 | 0.0063 | 0.0080 | 60% |
| Y–O | 2.224 | 1 | 0.0029 | 0.0030 | 0.0035 | 0.0043 | 0.0057 | 0.0073 | 61% |
| Y–O | 2.225 | 1 | 0.0031 | 0.0033 | 0.0039 | 0.0048 | 0.0064 | 0.0082 | 62% |
| Y–O | 2.239 | 1 | 0.0031 | 0.0032 | 0.0038 | 0.0047 | 0.0064 | 0.0081 | 59% |
| Y–O | 2.252 | 1 | 0.0032 | 0.0034 | 0.0042 | 0.0054 | 0.0073 | 0.0094 | 61% |
| Y–O | 2.284 | 1 | 0.0035 | 0.0037 | 0.0046 | 0.0058 | 0.0080 | 0.0103 | 54% |
| Y–O | 2.300 | 1 | 0.0037 | 0.0040 | 0.0051 | 0.0066 | 0.0091 | 0.0118 | 48% |
| Y–O | 2.362 | 1 | 0.0041 | 0.0046 | 0.0060 | 0.0080 | 0.0112 | 0.0145 | 42% |
| Y–O | 2.407 | 1 | 0.0036 | 0.0039 | 0.0051 | 0.0067 | 0.0093 | 0.0120 | 57% |
| Y–O | 2.411 | 1 | 0.0037 | 0.0041 | 0.0053 | 0.0070 | 0.0097 | 0.0126 | 45% |
| Y–O | 2.428 | 1 | 0.0045 | 0.0057 | 0.0086 | 0.0119 | 0.0171 | 0.0225 | 38% |
| Y–O | 2.440 | 1 | 0.0061 | 0.0082 | 0.0130 | 0.0183 | 0.0267 | 0.0352 | 21% |
| Y–O | 2.459 | 1 | 0.0041 | 0.0045 | 0.0060 | 0.0080 | 0.0112 | 0.0146 | 44% |
| Y–O | 2.463 | 1 | 0.0045 | 0.0054 | 0.0077 | 0.0104 | 0.0149 | 0.0194 | 21% |
| Y–O | 2.525 | 1 | 0.0049 | 0.0060 | 0.0089 | 0.0123 | 0.0176 | 0.0231 | 40% |
| Y–O | 2.548 | 1 | 0.0045 | 0.0055 | 0.0081 | 0.0112 | 0.0161 | 0.0211 | 40% |
| Y–O | 2.554 | 1 | 0.0049 | 0.0061 | 0.0092 | 0.0127 | 0.0183 | 0.0241 | 36% |
| Y–O | 2.601 | 1 | 0.0057 | 0.0080 | 0.0130 | 0.0186 | 0.0271 | 0.0358 | 18% |
| Y–O | 2.695 | 1 | 0.0080 | 0.0134 | 0.0233 | 0.0340 | 0.0502 | 0.0665 | −12% |

Where a shell is narrow, a measurement sees its thermal σ² and the static variance of its lengths added together. By kind, and split at any gap of over 0.2 Å, these are:

| Pair | Contacts in the primitive cell | Mean length (Å) | Static variance (Å²) | Thermal σ² at 20 K (Å²) | At 300 K | Range of lengths (Å) | Range of σ² at 300 K |
| --- | --- | --- | --- | --- | --- | --- | --- |
| C–N | 4 | 1.224 | 0.0001 | 0.0014 | 0.0014 | 1.212 to 1.237 | 0.0014 to 0.0015 |
| C–O | 6 | 1.286 | 0.0005 | 0.0018 | 0.0019 | 1.260 to 1.318 | 0.0017 to 0.0020 |
| Mn–N | 5 | 2.131 | 0.0017 | 0.0037 | 0.0058 | 2.059 to 2.177 | 0.0040 to 0.0075 |
| Y–N | 6 | 2.549 | 0.0090 | 0.0048 | 0.0105 | 2.439 to 2.671 | 0.0061 to 0.0179 |
| Mn–O | 13 | 2.129 | 0.0144 | 0.0041 | 0.0086 | 1.982 to 2.375 | 0.0035 to 0.0269 |
| Y–O | 24 | 2.361 | 0.0218 | 0.0040 | 0.0090 | 2.180 to 2.695 | 0.0038 to 0.0340 |

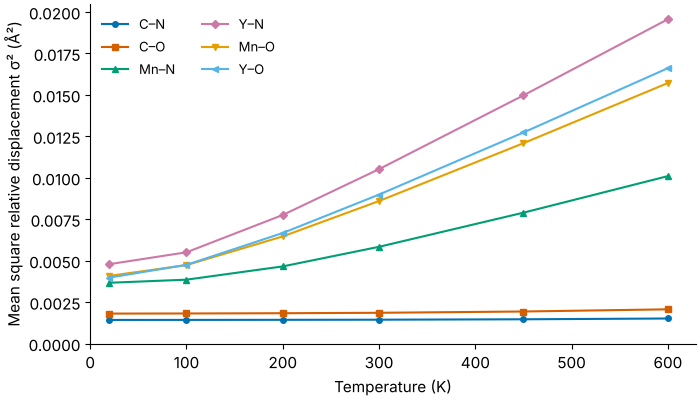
The mean σ² of each kind of near contact in S17. A stiff bond has a small value that rises slowly.

### Pair distribution

Every pair within 13.5 Å adds a Gaussian of variance σ² at its distance. With ρᵢⱼ(r) the pairs of two elements per Å and per atom, each counted from both of its atoms, ρ the atoms per Å³ and w an element's weight, G(r) = Σ wᵢ·wⱼ·ρᵢⱼ(r)/(⟨w⟩²·r) − 4πr·ρ. Here ρ = 1/12.165. For X-rays w is taken as the atomic number, and for neutrons it is the natural element's scattering length in pymatgen's table. That length is negative for Mn, whose pairs with the other elements give negative peaks. At 300 K, in 1/Å²:

| r (Å) | X-rays | neutrons |
| --- | --- | --- |
| 1.20 | −0.70 | 3.94 |
| 1.30 | −0.69 | 2.84 |
| 1.40 | −1.40 | −1.20 |
| 1.50 | −1.55 | −1.55 |
| 1.60 | −1.65 | −1.65 |
| 1.70 | −1.76 | −1.76 |
| 1.80 | −1.85 | −1.86 |
| 1.90 | −1.67 | −2.20 |
| 2.00 | −0.52 | −3.41 |
| 2.10 | 0.42 | −3.11 |
| 2.20 | 2.44 | 1.24 |
| 2.30 | 0.80 | 0.62 |
| 2.40 | 0.03 | 1.10 |
| 2.50 | −0.25 | 1.01 |
| 2.60 | −1.04 | −0.27 |
| 2.70 | −1.31 | −0.02 |
| 2.80 | −1.07 | 0.43 |
| 2.90 | −0.84 | 0.95 |
| 3.00 | −1.13 | 0.89 |
| 3.10 | −1.04 | 0.54 |
| 3.20 | 0.43 | −0.39 |
| 3.30 | 1.74 | −0.88 |
| 3.40 | 2.28 | −0.23 |
| 3.50 | 5.48 | 1.39 |
| 3.60 | 5.78 | 1.72 |
| 3.70 | 0.92 | −0.03 |
| 3.80 | −0.53 | −0.75 |
| 3.90 | −1.09 | −0.54 |
| 4.00 | −1.17 | 0.15 |
| 4.10 | −0.46 | 1.08 |
| 4.20 | 0.06 | 1.54 |
| 4.30 | −0.37 | 0.92 |
| 4.40 | −1.20 | 0.13 |
| 4.50 | −1.84 | −0.30 |
| 4.60 | −1.90 | −0.62 |
| 4.70 | −1.41 | −1.01 |
| 4.80 | −0.68 | −1.16 |
| 4.90 | 0.09 | −0.72 |
| 5.00 | 0.16 | −0.33 |
| 5.10 | −0.16 | −0.23 |
| 5.20 | −0.35 | −0.30 |
| 5.30 | −0.73 | −0.93 |
| 5.40 | −1.09 | −1.16 |
| 5.50 | −1.17 | −0.58 |
| 5.60 | −1.34 | −0.50 |
| 5.70 | −1.13 | −0.86 |
| 5.80 | −0.17 | −0.80 |
| 5.90 | 1.11 | −0.31 |
| 6.00 | 1.85 | −0.01 |
| 6.10 | 2.10 | 0.09 |
| 6.20 | 1.76 | 0.12 |
| 6.30 | 0.60 | 0.31 |
| 6.40 | −0.49 | 0.41 |
| 6.50 | −1.14 | −0.04 |
| 6.60 | −1.21 | −0.70 |
| 6.70 | −0.75 | −0.84 |
| 6.80 | 0.42 | 0.35 |
| 6.90 | 2.08 | 2.10 |
| 7.00 | 2.34 | 2.57 |
| 7.10 | 2.01 | 2.12 |
| 7.20 | 1.22 | 1.14 |
| 7.30 | −0.24 | 0.02 |
| 7.40 | −0.98 | −0.08 |
| 7.50 | −1.02 | 0.35 |
| 7.60 | −0.96 | −0.01 |
| 7.70 | −1.03 | −0.96 |
| 7.80 | −1.16 | −1.67 |
| 7.90 | −1.22 | −1.79 |
| 8.00 | −1.56 | −1.45 |

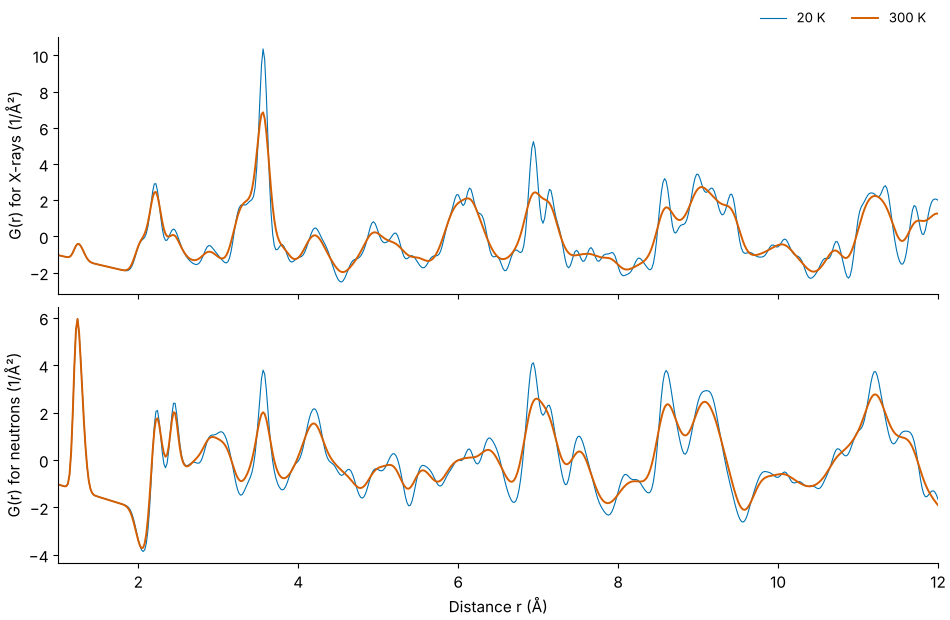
The reduced pair distribution function of S17 at 20 and 300 K, weighted for X-rays and for neutrons. The peaks' widths come from harmonic vibration alone, with no instrument's blur.

### Kinetic energies and isotopes

An atom's kinetic energy K is half of its share of every mode's energy, and its mean force constant is its mass times its mean square angular frequency. K exceeds the classical 3kT/2 by an amount that, when hot, goes as the force constant over the mass, so among one element's sites the stiffest draws the heavy isotopes most. Modes too soft to count elsewhere are given their classical energy here. For a nominal isotope one unit heavier than the element's mean mass m, whether or not it has one, ln β = (K/kT − 3/2)/(m + 1), to first order in the mass. For the first site below at 300 K that is (89.261/25.852 − 1.5)/(12.01 + 1) = 150.09×10⁻³. Between two phases at equilibrium the difference of their 1000 ln β is the vibrational part of the fractionation, per thousand. In the heaviest elements the nucleus's size matters more.

| Element | Atoms | Nearest neighbour (Å) | K at 20 K (meV) | K at 300 K | K at 600 K | Force constant (N/m) | 1000 ln β at 300 K | At 600 K |
| --- | --- | --- | --- | --- | --- | --- | --- | --- |
| C | 1 | 1.212 | 80.036 | 89.261 | 113.329 | 880 | 150.09 | 53.18 |
| C | 1 | 1.260 | 94.398 | 100.223 | 118.384 | 909 | 182.68 | 60.69 |
| C | 1 | 1.221 | 80.905 | 89.763 | 113.596 | 884 | 151.58 | 53.57 |
| C | 1 | 1.271 | 93.611 | 99.604 | 117.844 | 894 | 180.84 | 59.89 |
| N | 1 | 1.237 | 55.560 | 68.238 | 96.598 | 495 | 75.94 | 24.54 |
| N | 1 | 1.212 | 53.267 | 68.218 | 97.234 | 529 | 75.88 | 25.36 |
| N | 1 | 1.227 | 57.611 | 69.421 | 97.505 | 523 | 78.98 | 25.71 |
| N | 1 | 1.221 | 51.879 | 66.751 | 96.108 | 493 | 72.10 | 23.91 |
| O | 1 | 1.260 | 46.282 | 61.807 | 91.890 | 409 | 52.40 | 16.31 |
| O | 1 | 1.318 | 48.254 | 61.106 | 90.798 | 364 | 50.81 | 15.07 |
| O | 1 | 1.281 | 48.846 | 62.774 | 92.230 | 412 | 54.60 | 16.70 |
| O | 1 | 2.026 | 42.311 | 53.814 | 85.597 | 209 | 34.22 | 9.15 |
| O | 1 | 1.982 | 43.116 | 54.454 | 85.977 | 219 | 35.67 | 9.58 |
| O | 1 | 2.165 | 30.041 | 46.828 | 81.752 | 108 | 18.32 | 4.77 |
| O | 1 | 1.274 | 45.853 | 61.326 | 91.445 | 392 | 51.31 | 15.80 |
| O | 1 | 1.271 | 44.417 | 61.178 | 91.426 | 393 | 50.97 | 15.78 |
| O | 1 | 1.315 | 46.111 | 60.652 | 90.654 | 362 | 49.77 | 14.90 |
| O | 1 | 2.035 | 39.586 | 52.119 | 84.647 | 184 | 30.36 | 8.07 |
| O | 1 | 1.996 | 43.900 | 54.923 | 86.236 | 226 | 36.74 | 9.88 |
| O | 1 | 2.037 | 35.103 | 50.119 | 83.588 | 157 | 25.81 | 6.86 |
| Mn | 1 | 2.026 | 17.170 | 41.975 | 79.206 | 146 | 2.21 | 0.57 |
| Mn | 1 | 1.982 | 19.083 | 42.874 | 79.690 | 189 | 2.83 | 0.74 |
| Mn | 1 | 2.035 | 17.350 | 42.051 | 79.247 | 149 | 2.26 | 0.58 |
| Mn | 1 | 1.996 | 17.723 | 42.311 | 79.390 | 162 | 2.44 | 0.63 |
| Y | 1 | 2.217 | 16.399 | 41.616 | 79.016 | 208 | 1.22 | 0.31 |
| Y | 1 | 2.180 | 18.677 | 42.412 | 79.432 | 268 | 1.56 | 0.40 |
| Y | 1 | 2.207 | 18.340 | 42.252 | 79.346 | 255 | 1.49 | 0.39 |
| Y | 1 | 2.218 | 16.524 | 41.597 | 79.005 | 207 | 1.21 | 0.31 |

## Limits

As a test, six supercells were drawn from the harmonic phonons' own distribution of displacements, with zero-point motion. This is the rms force that the harmonic constants miss in them, as a share of the whole, at the first of 100, 300 and 600 K where it passes 40%. The test's supercell is smaller than the phonons', and has harmonic constants of its own. A large share need not shift an element's mean frequency much.

| T (K) | All atoms of S17 | C | N | O | Mn | Y |
| --- | --- | --- | --- | --- | --- | --- |
| 600 | 40% | 30% | 40% | 48% | 51% | 37% |

The motion is harmonic, so the peaks are symmetric. These values have no error bar of their own. The potential has no spins, so magnetic order, its heat capacity and its coupling to the lattice are left out. In S17 40% of the rms force at 600 K isn't harmonic, so its values at that temperature and above are rough. No separate long-range electric term is added to the phonons, so the splitting of longitudinal from transverse optical modes is missing at Γ and rough near it.
